# Carrier masses and polarons: K2Tl2Ag2Sn9Au3Cl27, polymorph S6

The bands are VASP's, in r²SCAN, with a Hubbard U where the polymorph has one.

The nominal charges in K2Tl2Ag2Sn9Au3Cl27 are K +1, Tl +1, Ag +1, Sn +2, Au +1 and Cl -1.

## Carrier masses and polarons of K2Tl2Ag2Sn9Au3Cl27 (S6)

The values are those of state S6, which stands for the polymorph.

### The bands

The cell, in Å, is the one relaxed in r²SCAN+rVV10, with 45 atoms. Tensors below are in its Cartesian frame, directions in square brackets are the nearest short multiples of its vectors, within 8°, and k-points are fractions of its reciprocal vectors.

```
   10.2082    -0.0049    -0.0049
   -1.8719    10.4038     0.0182
   -0.3850    -3.7118    12.2527
```

The density was found in r²SCAN without spin–orbit coupling, in VASP, with plane waves to 500 eV on a 3×3×2 mesh. rVV10, which serves the forces, is left out.

VASP printed these iterations, with the energy, its change and the residuals:

```
       N       E                     dE             d eps       ncg     rms          rms(c)
DAV:   1    -0.746727706764E+03   -0.74673E+03   -0.91351E+00  9288   0.215E+01    0.626E+00
DAV:   2    -0.746743638303E+03   -0.15932E-01   -0.14118E+00 10792   0.113E+01    0.416E+00
DAV:   3    -0.746761514613E+03   -0.17876E-01   -0.38714E-01 10160   0.589E+00    0.152E+00
DAV:   4    -0.746774228024E+03   -0.12713E-01   -0.16907E-01 10632   0.335E+00    0.704E-01
DAV:   5    -0.746773168194E+03    0.10598E-02   -0.19811E-02 10504   0.131E+00    0.432E-01
DAV:   6    -0.746772416239E+03    0.75196E-03   -0.61399E-03  8552   0.574E-01    0.192E-01
DAV:   7    -0.746772323550E+03    0.92689E-04   -0.21832E-03  8080   0.326E-01    0.772E-02
DAV:   8    -0.746772385699E+03   -0.62149E-04   -0.51383E-04  5224   0.243E-01    0.382E-02
DAV:   9    -0.746772369940E+03    0.15758E-04   -0.10836E-04  3840   0.152E-01    0.186E-02
DAV:  10    -0.746772321302E+03    0.48638E-04   -0.71256E-05  3840   0.120E-01    0.676E-03
DAV:  11    -0.746772315748E+03    0.55535E-05   -0.52932E-05  3816   0.108E-01
   1 F= -.74677232E+03 E0= -.74677232E+03  d E =-.392235E-42
```

Transport needs the bands' slopes within a few kT of each edge, which a uniform mesh smooths over where a valley is narrow. So the levels were found on a 4×4×4 mesh, and its spacing was then halved, up to three times, wherever a band bends sharply near an edge. That gave 88 distinct k-points, 36 of them on the uniform mesh. 13 valence and 5 conduction bands come within 1.2 eV of the edges, and BoltzTraP2 fitted each by a Fourier series that reaches 91 Å in real space. The density, the levels and the fit took 10736 s on 16 CPUs (AMD EPYC).

These are the levels in eV that VASP returned at those k-points, beginning with the nearest to either edge. V1 is the highest valence level and C1 the lowest conduction level.

| k | V3 | V2 | V1 | C1 | C2 | C3 |
| --- | --- | --- | --- | --- | --- | --- |
| (0, 0, 0.5) | 0.8597 | 1.0151 | 1.2498 | 3.6195 | 3.7508 | 4.0337 |
| (0.125, 0, 0.5) | 0.8592 | 1.0184 | 1.2492 | 3.6324 | 3.7666 | 4.0337 |
| (0.125, −0.375, −0.125) | 0.8916 | 1.0005 | 1.1443 | 3.5752 | 3.7850 | 3.9814 |
| (0.5, 0, 0.5) | 0.9191 | 0.9810 | 1.2482 | 3.7183 | 3.8670 | 4.0308 |
| (0.25, 0, 0.5) | 0.8701 | 1.0176 | 1.2481 | 3.6655 | 3.8061 | 4.0336 |
| (0.375, 0, 0.5) | 0.8970 | 1.0000 | 1.2479 | 3.7020 | 3.8484 | 4.0323 |
| (0.125, 0.5, 0) | 0.9053 | 1.0116 | 1.1187 | 3.5761 | 3.7868 | 3.9660 |
| (0, 0.5, 0) | 0.9112 | 1.0225 | 1.1156 | 3.5771 | 3.7538 | 3.9586 |
| (0, 0.375, 0.125) | 0.9092 | 1.0252 | 1.1414 | 3.5809 | 3.7540 | 3.9701 |
| (0.125, 0.5, −0.125) | 0.9132 | 1.0053 | 1.1261 | 3.5810 | 3.7902 | 3.9675 |
| (0.125, 0.125, 0.5) | 0.8639 | 1.0275 | 1.2422 | 3.6452 | 3.7643 | 4.0277 |
| (0, 0.125, 0.5) | 0.8645 | 1.0199 | 1.2419 | 3.6284 | 3.7465 | 4.0299 |
| (0.25, 0.125, 0.5) | 0.8790 | 1.0206 | 1.2408 | 3.6800 | 3.8048 | 4.0295 |
| (0.125, 0.375, 0) | 0.9018 | 1.0307 | 1.1166 | 3.5827 | 3.7923 | 3.9713 |
| (0.125, −0.125, 0.5) | 0.8711 | 1.0134 | 1.2395 | 3.6357 | 3.7616 | 4.0344 |
| (0.25, 0.125, 0.375) | 0.8844 | 1.0213 | 1.2381 | 3.6584 | 3.8195 | 4.0213 |
| (0.375, 0, 0.375) | 0.8988 | 1.0054 | 1.2373 | 3.6957 | 3.8601 | 4.0318 |
| (0.25, −0.375, −0.125) | 0.8724 | 0.9767 | 1.1441 | 3.5862 | 3.8472 | 4.0030 |
| (0.25, 0.5, −0.125) | 0.9041 | 0.9776 | 1.1255 | 3.5864 | 3.8558 | 3.9901 |
| (0.25, −0.125, 0.5) | 0.8768 | 1.0106 | 1.2368 | 3.6631 | 3.8026 | 4.0369 |
| (0.25, 0.5, 0) | 0.8892 | 0.9995 | 1.1149 | 3.5868 | 3.8531 | 3.9890 |
| (0.125, 0.125, 0.375) | 0.8795 | 1.0234 | 1.2362 | 3.6291 | 3.7706 | 4.0205 |
| (0, 0.375, 0) | 0.9060 | 1.0304 | 1.1143 | 3.5873 | 3.7557 | 3.9705 |
| (0.375, −0.125, 0.5) | 0.8894 | 0.9988 | 1.2361 | 3.6982 | 3.8469 | 4.0354 |
| (0.125, 0.375, 0.125) | 0.9016 | 1.0353 | 1.1438 | 3.5874 | 3.7854 | 3.9713 |
| (0.25, 0.375, 0) | 0.8827 | 1.0153 | 1.1236 | 3.5877 | 3.8654 | 3.9849 |
| (0, 0.125, 0.375) | 0.8688 | 1.0165 | 1.2349 | 3.6105 | 3.7522 | 4.0233 |
| (0.125, −0.375, 0) | 0.8932 | 1.0078 | 1.1235 | 3.5888 | 3.7856 | 3.9825 |
| (0.25, 0, 0.375) | 0.8855 | 1.0202 | 1.2342 | 3.6697 | 3.8087 | 4.0358 |
| (0.125, 0, −0.375) | 0.8305 | 1.0269 | 1.2339 | 3.6318 | 3.7685 | 4.0395 |
| (0.25, 0, −0.375) | 0.8544 | 1.0193 | 1.2336 | 3.6593 | 3.8113 | 4.0411 |
| (0.125, −0.125, −0.375) | 0.8487 | 1.0143 | 1.2335 | 3.6115 | 3.7729 | 4.0281 |
| (0, 0, 0.375) | 0.8546 | 1.0237 | 1.2334 | 3.6265 | 3.7477 | 4.0389 |
| (0.125, 0, 0.375) | 0.8763 | 1.0216 | 1.2326 | 3.6429 | 3.7622 | 4.0385 |
| (0, 0.5, 0.125) | 0.9139 | 1.0287 | 1.1246 | 3.5915 | 3.7548 | 3.9595 |
| (0.375, −0.125, −0.375) | 0.8794 | 0.9921 | 1.2317 | 3.6704 | 3.8647 | 4.0346 |
| (0.25, −0.125, −0.375) | 0.8530 | 1.0096 | 1.2316 | 3.6355 | 3.8184 | 4.0330 |
| (0, 0.25, 0.25) | 0.8901 | 1.0215 | 1.1935 | 3.5931 | 3.7538 | 3.9973 |
| (0.125, 0.5, 0.125) | 0.8987 | 1.0330 | 1.1257 | 3.6005 | 3.7828 | 3.9680 |
| (0.25, 0.375, 0.125) | 0.8769 | 1.0291 | 1.1441 | 3.6010 | 3.8528 | 3.9879 |
| (0.125, 0.25, 0.375) | 0.8937 | 1.0299 | 1.2224 | 3.6361 | 3.7707 | 4.0016 |
| (0.25, −0.375, 0) | 0.8735 | 0.9916 | 1.1231 | 3.6013 | 3.8480 | 4.0072 |
| (0, 0.25, 0.5) | 0.8828 | 1.0301 | 1.2211 | 3.6518 | 3.7404 | 4.0165 |
| (0.25, −0.25, −0.25) | 0.8480 | 0.9935 | 1.1926 | 3.6024 | 3.8357 | 4.0208 |
| (0, 0.25, 0.375) | 0.8909 | 1.0201 | 1.2207 | 3.6160 | 3.7491 | 4.0037 |
| (0.125, 0.25, 0.5) | 0.8883 | 1.0334 | 1.2202 | 3.6694 | 3.7609 | 4.0147 |
| (0.125, 0.125, −0.375) | 0.8507 | 1.0366 | 1.2177 | 3.6619 | 3.7586 | 4.0435 |
| (0.125, −0.25, 0.5) | 0.8824 | 1.0184 | 1.2176 | 3.6539 | 3.7552 | 4.0275 |
| (0, 0.125, −0.375) | 0.8556 | 1.0361 | 1.2171 | 3.6550 | 3.7356 | 4.0454 |
| (0.25, 0.25, 0.5) | 0.8940 | 1.0169 | 1.2165 | 3.7003 | 3.8043 | 4.0229 |
| (0.25, 0.25, 0) | 0.8812 | 1.0301 | 1.1346 | 3.6070 | 3.8659 | 4.0079 |
| (0.375, 0.375, 0) | 0.8595 | 1.0070 | 1.1168 | 3.6079 | 3.9166 | 4.0169 |
| (0.375, 0.5, 0) | 0.8653 | 1.0011 | 1.0996 | 3.6090 | 3.9050 | 4.0227 |
| (0.375, 0.5, −0.125) | 0.8906 | 0.9722 | 1.1162 | 3.6108 | 3.9035 | 4.0241 |
| (0.25, −0.25, 0.5) | 0.8858 | 1.0065 | 1.2124 | 3.6729 | 3.7983 | 4.0392 |
| (0.5, 0, 0.25) | 0.9038 | 0.9926 | 1.2108 | 3.6831 | 3.9059 | 4.0417 |
| (0.5, 0.25, 0.5) | 0.9043 | 0.9713 | 1.2098 | 3.7243 | 3.8657 | 4.0409 |
| (0.25, 0.5, −0.25) | 0.9045 | 0.9821 | 1.1438 | 3.6141 | 3.8515 | 3.9987 |
| (0, 0.25, 0) | 0.8872 | 1.0453 | 1.1141 | 3.6146 | 3.7525 | 4.0097 |
| (0.25, 0.5, 0.125) | 0.8778 | 1.0286 | 1.1175 | 3.6159 | 3.8447 | 3.9942 |
| (0.5, 0.5, 0) | 0.8523 | 1.0049 | 1.0899 | 3.6207 | 3.9224 | 4.0406 |
| (0.375, 0.375, 0.125) | 0.8564 | 1.0102 | 1.1369 | 3.6212 | 3.9053 | 4.0183 |
| (0.25, 0.25, 0.25) | 0.8847 | 1.0272 | 1.2009 | 3.6276 | 3.8416 | 4.0017 |
| (0.25, 0, −0.25) | 0.8526 | 1.0180 | 1.2003 | 3.6549 | 3.8185 | 4.0593 |
| (0.25, −0.25, 0) | 0.8506 | 1.0024 | 1.1364 | 3.6247 | 3.8404 | 4.0437 |
| (0, 0.375, 0.5) | 0.9083 | 1.0359 | 1.1978 | 3.6769 | 3.7442 | 3.9925 |
| (0, 0.375, 0.375) | 0.9135 | 1.0278 | 1.1968 | 3.6406 | 3.7497 | 3.9817 |
| (0, 0.5, 0.25) | 0.9174 | 1.0357 | 1.1496 | 3.6280 | 3.7559 | 3.9637 |
| (0.5, 0.25, 0.25) | 0.8854 | 0.9677 | 1.1945 | 3.6528 | 3.9109 | 4.0334 |
| (0.25, 0, 0.25) | 0.8855 | 1.0362 | 1.1941 | 3.6677 | 3.8172 | 4.0507 |
| (0.125, −0.375, 0.5) | 0.8980 | 1.0256 | 1.1939 | 3.6767 | 3.7601 | 4.0088 |
| (0.125, −0.375, −0.375) | 0.9046 | 1.0113 | 1.1916 | 3.6307 | 3.7737 | 3.9962 |
| (0, 0.25, −0.375) | 0.8748 | 1.0464 | 1.1923 | 3.6808 | 3.7296 | 4.0316 |
| (0, 0, 0.25) | 0.8508 | 1.0413 | 1.1907 | 3.6432 | 3.7398 | 4.0553 |
| (0.125, −0.25, 0.375) | 0.8724 | 1.0402 | 1.1902 | 3.6928 | 3.7385 | 4.0446 |
| (0.5, 0.25, 0) | 0.8430 | 1.0014 | 1.1399 | 3.6358 | 3.9292 | 4.0522 |
| (0, 0.5, 0.5) | 0.9215 | 1.0357 | 1.1875 | 3.6863 | 3.7515 | 3.9772 |
| (0.25, 0.5, 0.5) | 0.9024 | 1.0060 | 1.1747 | 3.7031 | 3.8143 | 4.0210 |
| (0.5, 0, 0) | 0.8588 | 1.0203 | 1.1677 | 3.6557 | 3.9278 | 4.0680 |
| (0.25, 0, 0) | 0.8649 | 1.0455 | 1.1351 | 3.6559 | 3.8251 | 4.0900 |
| (0.5, 0.5, 0.5) | 0.9141 | 0.9531 | 1.1656 | 3.7217 | 3.8704 | 4.0683 |
| (0.25, 0.25, −0.25) | 0.8904 | 1.0121 | 1.1556 | 3.6615 | 3.8386 | 4.0409 |
| (0.25, 0.5, 0.25) | 0.8809 | 1.0343 | 1.1411 | 3.6639 | 3.8287 | 4.0044 |
| (0.5, 0.25, −0.25) | 0.8924 | 0.9964 | 1.1586 | 3.6869 | 3.9025 | 4.0695 |
| (0, 0, 0) | 0.8663 | 1.0655 | 1.1154 | 3.6661 | 3.7278 | 4.0874 |
| (0.5, 0.5, 0.25) | 0.8988 | 0.9692 | 1.1339 | 3.6662 | 3.9000 | 4.0527 |
| (0, 0.25, −0.25) | 0.8767 | 1.0625 | 1.1429 | 3.6761 | 3.7331 | 4.0370 |
| (0.25, −0.25, 0.25) | 0.8653 | 1.0486 | 1.1431 | 3.6944 | 3.8017 | 4.0718 |

BoltzTraP2 returned 1.2497 eV for the valence band's top and 3.5738 eV for the conduction band's bottom. Their difference is a gap of 2.324 eV, against 2.335 eV in the run that relaxed the cell, which had rVV10 and other settings. A semilocal gap is too narrow, and a hybrid functional widens it by mixing in exact exchange. In separate runs in our DFT code, the dielectric-dependent hybrid of r²SCAN made this state's gap 1.449 eV wider than r²SCAN did, so for transport the two sides were moved that much further apart. That matters only for carriers that heat excites across it, and leaves the masses as they are.

A series can swing between its points, so 40 further k-points beside the edges were calculated and kept out of the fit:

| k | V1 calculated | V1 fitted | C1 calculated | C1 fitted |
| --- | --- | --- | --- | --- |
| (0.018, −0.007, −0.489) | 1.2497 | 1.2497 | 3.6196 | 3.6196 |
| (0.013, 0.039, 0.472) | 1.2489 | 1.2489 | 3.6194 | 3.6194 |
| (−0.048, 0.024, −0.429) | 1.2427 | 1.2427 | 3.6280 | 3.6281 |
| (−0.088, 0.102, 0.443) | 1.2434 | 1.2434 | 3.6187 | 3.6185 |
| (0.018, 0.243, 0.261) | 1.1978 | 1.1978 | 3.5963 | 3.5961 |
| (0.013, 0.289, 0.222) | 1.1806 | 1.1806 | 3.5907 | 3.5905 |
| (−0.048, 0.274, 0.321) | 1.2068 | 1.2069 | 3.6012 | 3.6012 |
| (−0.088, 0.352, 0.193) | 1.1627 | 1.1628 | 3.5805 | 3.5805 |
| (0.018, 0.243, −0.489) | 1.2213 | 1.2213 | 3.6545 | 3.6545 |
| (0.013, 0.289, 0.472) | 1.2161 | 1.2161 | 3.6532 | 3.6531 |
| (−0.048, 0.274, −0.429) | 1.2028 | 1.2034 | 3.6765 | 3.6775 |
| (−0.088, 0.352, 0.443) | 1.2019 | 1.2021 | 3.6521 | 3.6521 |
| (0.018, 0.493, 0.011) | 1.1159 | 1.1158 | 3.5771 | 3.5772 |
| (0.013, −0.461, −0.028) | 1.1176 | 1.1175 | 3.5771 | 3.5772 |
| (−0.048, −0.476, 0.071) | 1.1164 | 1.1163 | 3.5814 | 3.5816 |
| (−0.088, −0.398, −0.057) | 1.1245 | 1.1244 | 3.5798 | 3.5799 |
| (0.268, −0.007, −0.489) | 1.2476 | 1.2476 | 3.6699 | 3.6699 |
| (0.263, 0.039, 0.472) | 1.2481 | 1.2482 | 3.6722 | 3.6721 |
| (0.202, 0.024, −0.429) | 1.2423 | 1.2422 | 3.6526 | 3.6526 |
| (0.162, 0.102, 0.443) | 1.2452 | 1.2452 | 3.6444 | 3.6444 |
| (0.268, 0.243, 0.011) | 1.1394 | 1.1387 | 3.6086 | 3.6088 |
| (0.263, 0.289, −0.028) | 1.1302 | 1.1293 | 3.6027 | 3.6028 |
| (0.202, 0.274, 0.071) | 1.1427 | 1.1430 | 3.5964 | 3.5960 |
| (0.162, 0.352, −0.057) | 1.1137 | 1.1146 | 3.5920 | 3.5921 |
| (0.268, 0.243, −0.489) | 1.2162 | 1.2163 | 3.7051 | 3.7045 |
| (0.263, 0.289, 0.472) | 1.2096 | 1.2096 | 3.7042 | 3.7034 |
| (0.202, 0.274, −0.429) | 1.1992 | 1.1995 | 3.6957 | 3.6948 |
| (0.162, 0.352, 0.443) | 1.2016 | 1.2011 | 3.6846 | 3.6835 |
| (0.268, 0.493, 0.011) | 1.1128 | 1.1130 | 3.5906 | 3.5905 |
| (0.263, −0.461, −0.028) | 1.1173 | 1.1168 | 3.5882 | 3.5883 |
| (0.202, −0.476, 0.071) | 1.1165 | 1.1164 | 3.5967 | 3.5966 |
| (0.162, −0.398, −0.057) | 1.1305 | 1.1308 | 3.5783 | 3.5782 |
| (0.268, −0.257, −0.239) | 1.1890 | 1.1888 | 3.6043 | 3.6041 |
| (0.263, −0.211, −0.278) | 1.2045 | 1.2044 | 3.6128 | 3.6126 |
| (0.202, −0.226, −0.179) | 1.1793 | 1.1783 | 3.5956 | 3.5959 |
| (0.162, −0.148, −0.307) | 1.2179 | 1.2176 | 3.6062 | 3.6066 |
| (−0.482, −0.007, −0.489) | 1.2481 | 1.2482 | 3.7178 | 3.7179 |
| (−0.487, 0.039, 0.472) | 1.2470 | 1.2471 | 3.7158 | 3.7160 |
| (0.452, 0.024, −0.429) | 1.2429 | 1.2433 | 3.7143 | 3.7135 |
| (0.412, 0.102, 0.443) | 1.2436 | 1.2439 | 3.7075 | 3.7081 |

Over all the bands, weighted by how near each level is to its edge, the root mean square miss is 0.4 meV. The series overshoots the calculated edges by 1 meV at most.

### Valleys and band edges

A valley is a minimum of a band's distance from the gap. Minima with a barrier of under 15 meV between them count as one valley, which is placed at a point of symmetry if it holds one, and its depth is that of its lowest point. These lie within 0.3 eV of their edge. Copies are those that symmetry makes, less any that are joined in that way, and more copies or bands hold more carriers at the same energy.

| Carriers | k | Depth (eV) | Copies | Bands |
| --- | --- | --- | --- | --- |
| holes | (0, 0, 0.5) | 0.000 | 1 | 1 |
| holes | (0, 0, 0) | 0.184 | 1 | 1 |
| electrons | (0, 0.5, 0) | 0.000 | 1 | 1 |
| electrons | (0, 0, 0) | 0.151 | 1 | 1 |

The highest valence band is 0.16 eV wide among the calculated points, and the lowest conduction band 0.15 eV.

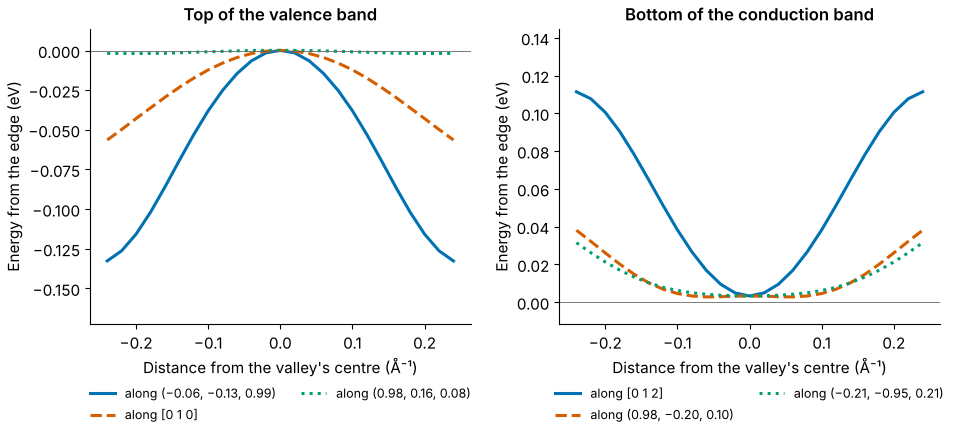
The interpolated bands of K2Tl2Ag2Sn9Au3Cl27 (S6) near each edge, in r²SCAN, along the three principal axes of that side's conductivity. Thick lines are the band at the edge, and thin ones any of the next three that come into view. The two panels have their own scales.

The band at the holes' edge, in eV from that edge, through k = (0, 0, 0.5):

| Distance (Å⁻¹) | Along (−0.06, −0.13, 0.99) | Along [0 1 0] | Along (0.98, 0.16, 0.08) |
| --- | --- | --- | --- |
| −0.24 | −0.1327 | −0.0564 | −0.0018 |
| −0.22 | −0.1263 | −0.0498 | −0.0019 |
| −0.20 | −0.1158 | −0.0429 | −0.0019 |
| −0.18 | −0.1020 | −0.0362 | −0.0018 |
| −0.16 | −0.0861 | −0.0295 | −0.0017 |
| −0.14 | −0.0693 | −0.0232 | −0.0014 |
| −0.12 | −0.0530 | −0.0174 | −0.0011 |
| −0.10 | −0.0380 | −0.0122 | −0.0008 |
| −0.08 | −0.0251 | −0.0079 | −0.0005 |
| −0.06 | −0.0145 | −0.0044 | −0.0002 |
| −0.04 | −0.0065 | −0.0019 | 0.0000 |
| −0.02 | −0.0015 | −0.0004 | 0.0001 |
| 0.00 | 0.0001 | 0.0001 | 0.0001 |
| 0.02 | −0.0015 | −0.0004 | 0.0001 |
| 0.04 | −0.0065 | −0.0019 | 0.0000 |
| 0.06 | −0.0145 | −0.0044 | −0.0002 |
| 0.08 | −0.0251 | −0.0079 | −0.0005 |
| 0.10 | −0.0380 | −0.0122 | −0.0008 |
| 0.12 | −0.0530 | −0.0174 | −0.0011 |
| 0.14 | −0.0693 | −0.0232 | −0.0014 |
| 0.16 | −0.0861 | −0.0295 | −0.0017 |
| 0.18 | −0.1020 | −0.0362 | −0.0018 |
| 0.20 | −0.1158 | −0.0429 | −0.0019 |
| 0.22 | −0.1263 | −0.0498 | −0.0019 |
| 0.24 | −0.1327 | −0.0564 | −0.0018 |

Its rise is its mean move away from the gap at ±0.04 Å⁻¹, and a parabola has m/mₑ = 3.81 eV Å² × k² over that rise. These masses are the fitted series' at this one point, and the next section's average over all the warm carriers.

| Along | Rise (meV) | Mass (mₑ) |
| --- | --- | --- |
| (−0.06, −0.13, 0.99) | 6.60 | 0.92 |
| [0 1 0] | 2.00 | 3.0 |
| (0.98, 0.16, 0.08) | 0.10 | flat |

The band at the electrons' edge, in eV from that edge, through k = (0, 0.5, 0):

| Distance (Å⁻¹) | Along [0 1 2] | Along (0.98, −0.20, 0.10) | Along (−0.21, −0.95, 0.21) |
| --- | --- | --- | --- |
| −0.24 | 0.1114 | 0.0381 | 0.0315 |
| −0.22 | 0.1077 | 0.0322 | 0.0262 |
| −0.20 | 0.1005 | 0.0261 | 0.0213 |
| −0.18 | 0.0904 | 0.0202 | 0.0170 |
| −0.16 | 0.0782 | 0.0148 | 0.0133 |
| −0.14 | 0.0649 | 0.0103 | 0.0103 |
| −0.12 | 0.0513 | 0.0069 | 0.0079 |
| −0.10 | 0.0383 | 0.0046 | 0.0062 |
| −0.08 | 0.0267 | 0.0033 | 0.0050 |
| −0.06 | 0.0169 | 0.0028 | 0.0042 |
| −0.04 | 0.0095 | 0.0029 | 0.0037 |
| −0.02 | 0.0049 | 0.0032 | 0.0034 |
| 0.00 | 0.0033 | 0.0033 | 0.0033 |
| 0.02 | 0.0049 | 0.0032 | 0.0034 |
| 0.04 | 0.0095 | 0.0029 | 0.0037 |
| 0.06 | 0.0169 | 0.0028 | 0.0042 |
| 0.08 | 0.0267 | 0.0033 | 0.0050 |
| 0.10 | 0.0383 | 0.0046 | 0.0062 |
| 0.12 | 0.0513 | 0.0069 | 0.0079 |
| 0.14 | 0.0649 | 0.0103 | 0.0103 |
| 0.16 | 0.0782 | 0.0148 | 0.0133 |
| 0.18 | 0.0904 | 0.0202 | 0.0170 |
| 0.20 | 0.1005 | 0.0261 | 0.0213 |
| 0.22 | 0.1077 | 0.0322 | 0.0262 |
| 0.24 | 0.1114 | 0.0381 | 0.0315 |

Its rises and masses are found in the same way. A rise that is smaller than the fit's miss gives only a rough mass.

| Along | Rise (meV) | Mass (mₑ) |
| --- | --- | --- |
| [0 1 2] | 6.20 | 0.98 |
| (0.98, −0.20, 0.10) | −0.40 | bends towards the gap |
| (−0.21, −0.95, 0.21) | 0.40 | 15 |

### Effective masses

The mass that counts for conduction averages over every valley and band that the carriers occupy. With one time τ between collisions, σ = ne²τ/m, so the calculated σ/τ and n give the tensor 1/m without any knowledge of τ.

For holes at 300 K, BoltzTraP2 returned these densities and conductivities, with σ/τ in 10¹⁶ S/(m s):

| Fermi level into the band (eV) | Holes per cm³ | xx | xy | xz | yy | yz | zz |
| --- | --- | --- | --- | --- | --- | --- | --- |
| −0.250 | 1.31×10¹⁶ | 0.0008 | −0.0013 | −0.0016 | 0.0095 | −0.0020 | 0.0237 |
| −0.230 | 2.85×10¹⁶ | 0.0017 | −0.0029 | −0.0035 | 0.0205 | −0.0042 | 0.0514 |
| −0.210 | 6.17×10¹⁶ | 0.0037 | −0.0063 | −0.0076 | 0.0445 | −0.0092 | 0.1115 |
| −0.190 | 1.34×10¹⁷ | 0.0080 | −0.0137 | −0.0165 | 0.0963 | −0.0199 | 0.2416 |
| −0.170 | 2.90×10¹⁷ | 0.0174 | −0.0297 | −0.0358 | 0.2088 | −0.0432 | 0.5235 |
| −0.150 | 6.28×10¹⁷ | 0.0377 | −0.0643 | −0.0775 | 0.4521 | −0.0936 | 1.1338 |
| −0.130 | 1.36×10¹⁸ | 0.0816 | −0.1392 | −0.1676 | 0.9781 | −0.2028 | 2.4529 |
| −0.110 | 2.94×10¹⁸ | 0.1762 | −0.3002 | −0.3616 | 2.1111 | −0.4388 | 5.2946 |
| −0.090 | 6.32×10¹⁸ | 0.3791 | −0.6442 | −0.7761 | 4.5343 | −0.9473 | 11.3733 |
| −0.070 | 1.35×10¹⁹ | 0.8089 | −1.3666 | −1.6475 | 9.6394 | −2.0362 | 24.1833 |
| −0.050 | 2.83×10¹⁹ | 1.6972 | −2.8321 | −3.4191 | 20.0651 | −4.3357 | 50.3625 |
| −0.030 | 5.77×10¹⁹ | 3.4477 | −5.6102 | −6.7935 | 40.1065 | −9.0619 | 100.7700 |

Between those rows, the 1.0×10¹⁷ holes per cm³ of a net doping of 10¹⁷ have this σ/τ, in the same unit:

```
    0.006000    -0.010247    -0.012337
   -0.010247     0.071994    -0.014899
   -0.012337    -0.014899     0.180550
```

Dividing by ne²/mₑ = 0.2818, also in that unit, gives 1/m in 1/mₑ:

```
    0.02129    -0.03637    -0.04378
   -0.03637     0.25548    -0.05287
   -0.04378    -0.05287     0.64072
```

Its principal masses are 1.5 along (−0.06, −0.13, 0.99), 3.9 along [0 1 0] and over 30 along (0.98, 0.16, 0.08). The conductivity mass of grains side by side is their harmonic mean, 3.27 mₑ. The Fermi level lies 0.198 eV from the edge, inside the gap, where one parabolic band of free electrons would hold 1.21×10¹⁶ per cm³. The density-of-states mass is therefore (1.00×10¹⁷/1.21×10¹⁶)^(2/3) = 4.10 mₑ.

With four different tenths of the k-points left out of the fit, though never the two at the edges, the conductivity mass is 3.270, 3.285, 3.261 and 3.262. Its largest change, 0.015 mₑ, is taken as the error from the sampling.

For electrons at 300 K, BoltzTraP2 returned these densities and conductivities, with σ/τ in 10¹⁶ S/(m s):

| Fermi level into the band (eV) | Electrons per cm³ | xx | xy | xz | yy | yz | zz |
| --- | --- | --- | --- | --- | --- | --- | --- |
| −0.250 | 1.13×10¹⁶ | 0.0051 | −0.0003 | −0.0007 | 0.0053 | 0.0036 | 0.0197 |
| −0.230 | 2.46×10¹⁶ | 0.0110 | −0.0007 | −0.0016 | 0.0114 | 0.0078 | 0.0427 |
| −0.210 | 5.32×10¹⁶ | 0.0238 | −0.0015 | −0.0035 | 0.0247 | 0.0168 | 0.0926 |
| −0.190 | 1.15×10¹⁷ | 0.0517 | −0.0033 | −0.0076 | 0.0535 | 0.0365 | 0.2006 |
| −0.170 | 2.50×10¹⁷ | 0.1120 | −0.0071 | −0.0164 | 0.1159 | 0.0790 | 0.4347 |
| −0.150 | 5.42×10¹⁷ | 0.2426 | −0.0153 | −0.0355 | 0.2509 | 0.1711 | 0.9416 |
| −0.130 | 1.17×10¹⁸ | 0.5249 | −0.0332 | −0.0771 | 0.5429 | 0.3700 | 2.0375 |
| −0.110 | 2.53×10¹⁸ | 1.1336 | −0.0716 | −0.1674 | 1.1724 | 0.7985 | 4.4002 |
| −0.090 | 5.46×10¹⁸ | 2.4376 | −0.1534 | −0.3640 | 2.5204 | 1.7140 | 9.4627 |
| −0.070 | 1.17×10¹⁹ | 5.1947 | −0.3247 | −0.7939 | 5.3681 | 3.6387 | 20.1685 |
| −0.050 | 2.47×10¹⁹ | 10.8678 | −0.6692 | −1.7402 | 11.2166 | 7.5512 | 42.2063 |
| −0.030 | 5.07×10¹⁹ | 21.9389 | −1.3083 | −3.8304 | 22.5801 | 14.9926 | 85.2498 |
| −0.010 | 9.95×10¹⁹ | 41.6064 | −2.3168 | −8.3681 | 42.5597 | 27.5159 | 161.8350 |

Between those rows, the 1.0×10¹⁷ electrons per cm³ of a net doping of 10¹⁷ have this σ/τ, in the same unit:

```
    0.044796    -0.002836    -0.006553
   -0.002836     0.046340     0.031601
   -0.006553     0.031601     0.173878
```

Dividing by ne²/mₑ = 0.2818, also in that unit, gives 1/m in 1/mₑ:

```
    0.15897    -0.01006    -0.02326
   -0.01006     0.16445     0.11214
   -0.02326     0.11214     0.61704
```

Its principal masses are 1.6 along [0 1 2], 6.3 along (0.98, −0.20, 0.10) and 7.3 along (0.21, 0.95, −0.21). The conductivity mass of grains side by side is their harmonic mean, 3.19 mₑ. The Fermi level lies 0.194 eV from the edge, inside the gap, where one parabolic band of free electrons would hold 1.40×10¹⁶ per cm³. The density-of-states mass is therefore (1.00×10¹⁷/1.40×10¹⁶)^(2/3) = 3.71 mₑ.

With four different tenths of the k-points left out of the fit, though never the two at the edges, the conductivity mass is 3.188, 3.196, 3.192 and 3.219. Its largest change, 0.029 mₑ, is taken as the error from the sampling. BoltzTraP2's four fits and sums, for both carriers, took 16 s on 4 CPUs (AMD EPYC).

Hotter carriers reach further from the edge, where a band is no longer a parabola and other valleys begin:

| Carriers | T (K) | Lightest | Middle | Heaviest | Conductivity mass | Density-of-states mass |
| --- | --- | --- | --- | --- | --- | --- |
| holes | 300 | 1.54 | 3.91 | over 30 | 3.27 | 4.10 |
| holes | 600 | 2.53 | 6.88 | over 30 | 5.40 | 3.50 |
| holes | 900 | 3.91 | 10.8 | over 30 | 8.18 | 3.16 |
| electrons | 300 | 1.55 | 6.30 | 7.29 | 3.19 | 3.71 |
| electrons | 600 | 2.70 | 8.55 | 12.4 | 5.28 | 3.40 |
| electrons | 900 | 4.11 | 9.11 | 18.6 | 7.38 | 3.07 |

### Polarons

A carrier in a polar crystal polarises the ions round it, and drags that cloud along. The coupling comes from the gap between the electronic permittivity ε∞ and the static one ε₀, which were calculated with the infrared response:

```
    3.981     0.007     0.008
    0.007     4.130     0.106
    0.008     0.106     3.873
```

```
   12.712    -1.653    -0.621
   -1.653    10.190     0.222
   -0.621     0.222     8.933
```

For long waves along x, y and z the longitudinal modes are the zeros of ε(ω), and each contributes a part of 1/ε∞ − 1/ε₀, here divided by three for the mean over the directions. The strongest are:

| Wave along | Energy (meV) | Frequency (THz) | Part of 1/ε∞ − 1/ε₀ |
| --- | --- | --- | --- |
| x | 40.5 | 9.80 | 0.0074 |
| z | 40.3 | 9.75 | 0.0056 |
| x | 27.2 | 6.57 | 0.0044 |
| y | 41.5 | 10.04 | 0.0038 |
| y | 41.9 | 10.14 | 0.0037 |
| x | 2.1 | 0.52 | 0.0034 |
| x | 2.3 | 0.56 | 0.0026 |
| z | 38.2 | 9.24 | 0.0026 |
| x | 42.7 | 10.32 | 0.0024 |
| y | 38.8 | 9.37 | 0.0022 |
| y | 2.5 | 0.59 | 0.0021 |
| y | 17.0 | 4.11 | 0.0019 |
| z | 38.6 | 9.34 | 0.0019 |
| x | 17.6 | 4.25 | 0.0019 |
| z | 3.4 | 0.82 | 0.0018 |
| y | 7.0 | 1.68 | 0.0017 |
| x | 3.3 | 0.80 | 0.0017 |
| y | 40.3 | 9.74 | 0.0016 |
| x | 16.2 | 3.91 | 0.0016 |
| z | 17.9 | 4.33 | 0.0016 |
| z | 38.1 | 9.21 | 0.0015 |
| x | 10.6 | 2.56 | 0.0013 |
| x | 3.7 | 0.90 | 0.0013 |
| y | 11.9 | 2.87 | 0.0013 |
| y | 5.1 | 1.23 | 0.0013 |
| z | 23.7 | 5.72 | 0.0012 |
| y | 19.0 | 4.59 | 0.0012 |
| y | 26.1 | 6.31 | 0.0012 |
| y | 9.0 | 2.18 | 0.0012 |
| z | 10.8 | 2.62 | 0.0011 |

All of them add up to 0.1543. They are replaced by the one phonon that a slow carrier would absorb as often, which is 12.5 meV at 300 K.

For holes, with their conductivity mass at 300 K, Fröhlich's coupling is α = (1/ε∞ − 1/ε₀) √(m Ry/ħω) = 0.1543 × √(3.27 × 13.606/0.0125) = 9.19. Feynman's model ties the carrier by a spring to a second particle that stands for the cloud, and chooses its two frequencies v and w, in units of ω, to make the energy least. At 0 K they are 10.31 and 1.27, which binds the polaron by 149 meV. At 300 K the free energy is least for 23.01 and 8.87. The length √(ħ/mω) is 13.6 Å, so the radius is 13.6 × √(3v/(2(v² − w²))) = 3.8 Å. That is under 5 Å, no more than a few bonds, so the continuum fails: its binding isn't to be believed, and its mass and mobility aren't given. Such a carrier is likely to trap itself on one site and move by hopping.

For electrons, with their conductivity mass at 300 K, Fröhlich's coupling is α = (1/ε∞ − 1/ε₀) √(m Ry/ħω) = 0.1543 × √(3.19 × 13.606/0.0125) = 9.07. Feynman's model ties the carrier by a spring to a second particle that stands for the cloud, and chooses its two frequencies v and w, in units of ω, to make the energy least. At 0 K they are 10.03 and 1.28, which binds the polaron by 146 meV. At 300 K the free energy is least for 22.80 and 8.94. The length √(ħ/mω) is 13.8 Å, so the radius is 13.8 × √(3v/(2(v² − w²))) = 3.8 Å. That is under 5 Å, no more than a few bonds, so the continuum fails: its binding isn't to be believed, and its mass and mobility aren't given. Such a carrier is likely to trap itself on one site and move by hopping.

| Carriers | T (K) | Phonon (meV) | α | v | w | Radius (Å) |
| --- | --- | --- | --- | --- | --- | --- |
| holes | 300 | 12.5 | 9.19 | 23.01 | 8.87 | 3.8 |
| holes | 600 | 12.5 | 9.21 | 37.87 | 20.79 | 3.3 |
| holes | 900 | 12.4 | 9.25 | 53.06 | 33.33 | 3.0 |
| electrons | 300 | 12.5 | 9.07 | 22.80 | 8.94 | 3.8 |
| electrons | 600 | 12.5 | 9.10 | 37.67 | 20.88 | 3.3 |
| electrons | 900 | 12.4 | 9.13 | 52.85 | 33.43 | 3.0 |

The model takes one round, parabolic band, with its mass at 300 K in every row, and one phonon, and leaves out the short-range pull of the lattice, which can trap a carrier even where the radius is large.

### The undoped crystal, and its dopants

A band holds carriers as N = 2(m kT/2πħ²)^(3/2) levels at its edge would, with m the density-of-states mass above. Heat then excites nᵢ = √(N_c N_v) exp(−E_g/2kT) of each kind. The gap is 2.324 + 1.449 = 3.773 eV, with the correction from the dielectric-dependent hybrid of r²SCAN, and is kept at its value for atoms at rest. Hybrids differ in how much exact exchange they mix in, and so in the gap. In the calculation of this polymorph's optics, HSE06 widens it by 2.886 − 2.333 = 0.553 eV. That would multiply nᵢ at 300 K by exp((1.449 − 0.553) eV/2kT), which is about 3.4×10⁷, and shows how uncertain nᵢ is.

| T (K) | N_c (per cm³) | N_v (per cm³) | E_g/2kT | nᵢ (per cm³) | Fermi level above the valence top (eV) |
| --- | --- | --- | --- | --- | --- |
| 300 | 1.80×10²⁰ | 2.08×10²⁰ | 72.98 | 3.92×10⁻¹² | 1.888 |
| 600 | 4.45×10²⁰ | 4.65×10²⁰ | 36.49 | 64800 | 1.888 |
| 900 | 7.00×10²⁰ | 7.33×10²⁰ | 24.33 | 1.95×10¹⁰ | 1.888 |

A singly charged acceptor that kept the band's shape would hold one of its holes as a hydrogen atom does. With the mean static permittivity of 10.61, it is bound by 13.606 eV × 3.27/10.61² = 395 meV, at a radius of 0.529 Å × 10.61/3.27 = 1.7 Å. That is under 5 Å, too small for this picture, so the real level depends on the dopant and is likely to be deep.

A singly charged donor that kept the band's shape would hold one of its electrons as a hydrogen atom does. With the mean static permittivity of 10.61, it is bound by 13.606 eV × 3.19/10.61² = 385 meV, at a radius of 0.529 Å × 10.61/3.19 = 1.8 Å. That is under 5 Å, too small for this picture, so the real level depends on the dopant and is likely to be deep.

### Limits

A mass's error bar is its largest change when a tenth of the k-points is left out of the fit. That covers the sampling alone, and not the functional or the model. Spin–orbit coupling is left out of S6, though heavy elements make up much of a band edge in the run that relaxed the cell, so that side's mass is uncertain. No Boltzmann mobility is given for holes. The holes' conductivity mass is over 3 electron masses, so they would go only about an atomic spacing between collisions, and band transport doesn't describe them. No Boltzmann mobility is given for electrons. The electrons' conductivity mass is over 3 electron masses, so they would go only about an atomic spacing between collisions, and band transport doesn't describe them. Whether the crystal can be doped is a question for its defects.
